# Polymorphs under pressure: SmMgScInF11, polymorph F1

DFT here is VASP in r²SCAN+rVV10.

The nominal charges in SmMgScInF11 are Sm +3, Mg +2, Sc +3, In +3 and F -1.

## The polymorphs of SmMgScInF11 under pressure

Pressure favours the denser polymorph, since its free energy rises at a rate equal to its volume. All are counted from F1, which has the lowest free energy at 300 K among those calculated in DFT, though it need not have the lowest static energy. To first order, one that lies ΔF above it and differs in volume by ΔV overtakes it at P = −ΔF/ΔV, where one GPa times one Å³ is 6.2415 meV. The static energy ΔE gives a second estimate, without vibrations or the orderings' entropy.

No new runs are needed for this. A static energy is that of the polymorph's lowest state, as it was relaxed for the ranking in r²SCAN+rVV10, with the 4f shell of Sm in the core, with no spin–orbit coupling, and a volume is the mean over its states by their shares at 300 K. The free energies are those of the polymorphs' ranking, which adds the learned potential's harmonic vibrations and the orderings' entropy to DFT's energies. A relaxation settles a volume only roughly, so a ΔV within a chosen 0.5%, here 0.064 Å³/atom, is taken to leave the crossing unresolved.

| polymorph | volume (Å³/atom) | ΔV (Å³/atom) | ΔF at 300 K (meV/atom) | static ΔE (meV/atom) | crossing at 300 K (GPa) | static crossing (GPa) |
| --- | --- | --- | --- | --- | --- | --- |
| F1 | 12.883 | 0.000 | 0.00 | 0.00 | — | — |
| F2 | 13.498 | +0.615 | +5.25 | +10.62 | none | none |
| F3 | 13.432 | +0.549 | +8.37 | +11.86 | none | none |
| S463 | 13.561 | +0.678 | +19.49 | +21.51 | none | none |
| S2062 | 13.081 | +0.198 | +22.81 | +27.63 | none | none |
| S1421 | 14.058 | +1.175 | +27.19 | +35.58 | none | none |
| S1060 | 13.868 | +0.985 | +28.18 | +28.22 | none | none |

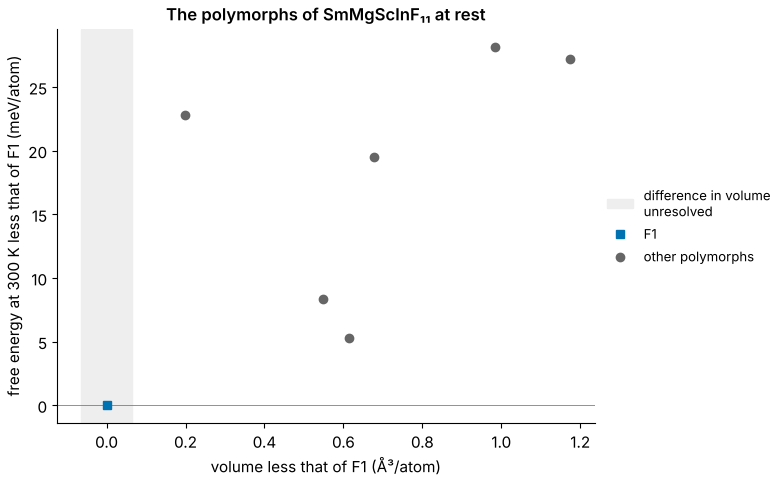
Each polymorph's free energy at 300 K against its static volume, both counted from those of F1. Pressure favours the points to the left.

First order neglects that two polymorphs may compress differently, so it holds only at a pressure that is small beside the bulk modulus. That of F1 is 90.5 GPa, and the order is followed to a fifth of it, 18.1 GPa. No polymorph that is more than 0.5% denser overtakes F1 at 300 K up to 18.1 GPa.

### How far to trust it

The thermal terms are the learned potential's and harmonic, which is poor for a polymorph with soft modes, and nothing here measures their error. The volumes are static ones at rest, so thermal expansion is left out. Only polymorphs that were calculated in DFT are compared, so a denser one that is high at rest would be missed, and so would decomposition into other compounds.
